# Thermoelectric transport: Ba5MgZnFeAgBr18, polymorph F1

The bands are VASP's, in r²SCAN, with a Hubbard U where the polymorph has one.

The nominal charges in Ba5MgZnFeAgBr18 are Ba +2, Mg +2, Zn +2, Fe +2, Ag +2 and Br -1.

## Thermoelectric transport in Ba5MgZnFeAgBr18 (F1)

The values are those of one ordering, F3-1, which stands for 97% of the polymorph at 300 K. The other orderings are left out, and so is the scattering by disorder. The bands, and any rates of scattering, are those of the calculation of the carriers.

### From the bands alone

The Seebeck coefficient S is the mean entropy that a carrier takes with it, over its charge. It depends on how the time between collisions changes with energy, and not on its size, so with few carriers, all of one kind, the bands nearly settle it. Rigid bands are filled to each doping. Two simple models show how much it hangs on the scattering: one time for all carriers, and a rate in proportion to the density of states, as sound waves give. σ/τ is the conductivity for each second of that one time. A mean S is tr(σS)/tr σ, in which each direction counts by its conductivity, so off-diagonal terms can put it outside the three entries shown. The second model's rate can turn the sign of S, which is that model's doing and no prediction. Where heat excites about as many carriers as the doping gives, electrons and holes cancel in S, which then hangs on the gap and on the ratio of their times.

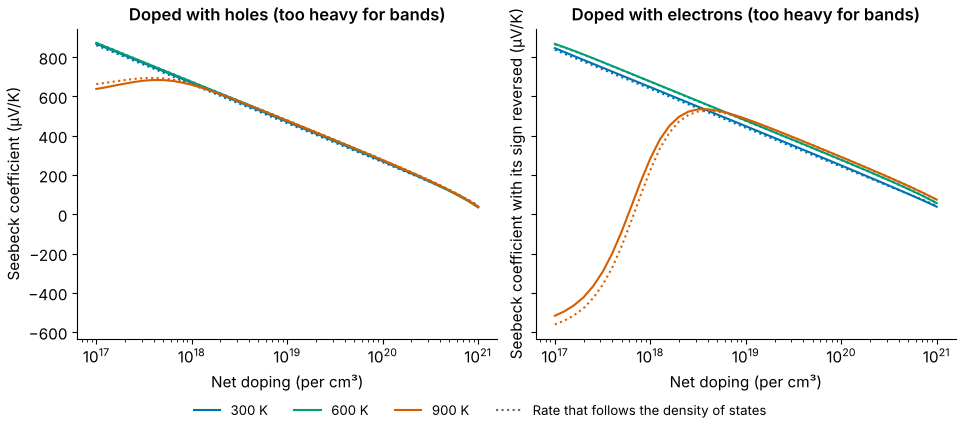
The Seebeck coefficient of Ba5MgZnFeAgBr18 (F1) from its bands alone, for grains side by side. Solid lines give every carrier the same time between collisions, and dotted ones a rate of scattering in proportion to the density of states. Where the carriers are too heavy for bands, the values are only formal.

With holes, which are too heavy for band transport, so that these are formal values, BoltzTraP2's sums give the following, with S in μV/K:

| T (K) | Net doping per cm³ | Fermi level into the band (eV) | S xx | S yy | S zz | Mean S | Mean S in the second model | σ/τ (S/(m s)) |
| --- | --- | --- | --- | --- | --- | --- | --- | --- |
| 300 | 10¹⁷ | −0.220 | +869 | +865 | +852 | +868 | +860 | 2.48×10¹⁴ |
| 300 | 3×10¹⁷ | −0.192 | +775 | +771 | +757 | +773 | +765 | 7.45×10¹⁴ |
| 300 | 10¹⁸ | −0.160 | +671 | +667 | +653 | +669 | +662 | 2.48×10¹⁵ |
| 300 | 3×10¹⁸ | −0.132 | +576 | +572 | +558 | +574 | +567 | 7.44×10¹⁵ |
| 300 | 10¹⁹ | −0.101 | +472 | +469 | +455 | +470 | +463 | 2.47×10¹⁶ |
| 300 | 3×10¹⁹ | −0.072 | +377 | +374 | +360 | +375 | +369 | 7.38×10¹⁶ |
| 300 | 10²⁰ | −0.039 | +271 | +269 | +257 | +270 | +265 | 2.41×10¹⁷ |
| 300 | 3×10²⁰ | −0.006 | +170 | +172 | +163 | +169 | +168 | 6.77×10¹⁷ |
| 300 | 10²¹ | +0.043 | +36 | +51 | +53 | +38 | +43 | 1.65×10¹⁸ |
| 600 | 10¹⁷ | −0.474 | +872 | +875 | +872 | +872 | +873 | 1.51×10¹⁴ |
| 600 | 3×10¹⁷ | −0.418 | +778 | +782 | +779 | +778 | +779 | 4.53×10¹⁴ |
| 600 | 10¹⁸ | −0.355 | +674 | +679 | +675 | +674 | +675 | 1.51×10¹⁵ |
| 600 | 3×10¹⁸ | −0.298 | +579 | +585 | +581 | +579 | +580 | 4.52×10¹⁵ |
| 600 | 10¹⁹ | −0.236 | +475 | +481 | +477 | +475 | +476 | 1.50×10¹⁶ |
| 600 | 3×10¹⁹ | −0.179 | +380 | +385 | +382 | +380 | +381 | 4.48×10¹⁶ |
| 600 | 10²⁰ | −0.114 | +273 | +280 | +276 | +274 | +275 | 1.46×10¹⁷ |
| 600 | 3×10²⁰ | −0.052 | +171 | +179 | +176 | +172 | +174 | 4.05×10¹⁷ |
| 600 | 10²¹ | +0.036 | +34 | +46 | +44 | +35 | +40 | 9.44×10¹⁷ |
| 900 | 10¹⁷ | −0.650 | +760 | −49 | +156 | +638 | +663 | 3.37×10¹⁴ |
| 900 | 3×10¹⁷ | −0.620 | +737 | +229 | +387 | +679 | +693 | 4.75×10¹⁴ |
| 900 | 10¹⁸ | −0.550 | +668 | +568 | +601 | +659 | +663 | 1.13×10¹⁵ |
| 900 | 3×10¹⁸ | −0.468 | +578 | +584 | +575 | +578 | +581 | 3.21×10¹⁵ |
| 900 | 10¹⁹ | −0.375 | +475 | +496 | +481 | +476 | +479 | 1.06×10¹⁶ |
| 900 | 3×10¹⁹ | −0.289 | +380 | +402 | +386 | +381 | +384 | 3.15×10¹⁶ |
| 900 | 10²⁰ | −0.193 | +273 | +297 | +281 | +275 | +278 | 1.02×10¹⁷ |
| 900 | 3×10²⁰ | −0.100 | +171 | +198 | +180 | +173 | +176 | 2.83×10¹⁷ |
| 900 | 10²¹ | +0.028 | +33 | +86 | +49 | +37 | +43 | 6.52×10¹⁷ |

With four different tenths of the k-points left out of the fit, the mean S at 300 K and 10¹⁹ holes per cm³ is +470.3, +470.4, +470.4 and +470.4.

With electrons, which are too heavy for band transport, so that these are formal values, BoltzTraP2's sums give the following, with S in μV/K:

| T (K) | Net doping per cm³ | Fermi level into the band (eV) | S xx | S yy | S zz | Mean S | Mean S in the second model | σ/τ (S/(m s)) |
| --- | --- | --- | --- | --- | --- | --- | --- | --- |
| 300 | 10¹⁷ | −0.225 | −839 | −924 | −820 | −845 | −837 | 4.69×10¹³ |
| 300 | 3×10¹⁷ | −0.196 | −744 | −830 | −725 | −751 | −742 | 1.41×10¹⁴ |
| 300 | 10¹⁸ | −0.165 | −640 | −726 | −621 | −647 | −638 | 4.68×10¹⁴ |
| 300 | 3×10¹⁸ | −0.137 | −546 | −631 | −526 | −552 | −544 | 1.40×10¹⁵ |
| 300 | 10¹⁹ | −0.105 | −442 | −528 | −422 | −448 | −440 | 4.66×10¹⁵ |
| 300 | 3×10¹⁹ | −0.076 | −347 | −433 | −327 | −353 | −345 | 1.38×10¹⁶ |
| 300 | 10²⁰ | −0.044 | −244 | −329 | −219 | −248 | −242 | 4.39×10¹⁶ |
| 300 | 3×10²⁰ | −0.011 | −151 | −232 | −114 | −151 | −148 | 1.15×10¹⁷ |
| 300 | 10²¹ | +0.038 | −58 | −99 | +34 | −38 | −43 | 2.44×10¹⁷ |
| 600 | 10¹⁷ | −0.482 | −838 | −910 | −843 | −867 | −865 | 2.45×10¹³ |
| 600 | 3×10¹⁷ | −0.425 | −807 | −816 | −749 | −779 | −778 | 7.31×10¹³ |
| 600 | 10¹⁸ | −0.363 | −705 | −712 | −646 | −676 | −675 | 2.44×10¹⁴ |
| 600 | 3×10¹⁸ | −0.306 | −610 | −618 | −551 | −581 | −580 | 7.30×10¹⁴ |
| 600 | 10¹⁹ | −0.244 | −507 | −514 | −447 | −477 | −476 | 2.43×10¹⁵ |
| 600 | 3×10¹⁹ | −0.186 | −412 | −418 | −351 | −382 | −381 | 7.22×10¹⁵ |
| 600 | 10²⁰ | −0.122 | −309 | −312 | −245 | −277 | −276 | 2.33×10¹⁶ |
| 600 | 3×10²⁰ | −0.060 | −215 | −211 | −143 | −178 | −178 | 6.39×10¹⁶ |
| 600 | 10²¹ | +0.023 | −119 | −79 | −11 | −57 | −58 | 1.50×10¹⁷ |
| 900 | 10¹⁷ | −0.666 | +770 | −340 | −142 | +517 | +561 | 2.47×10¹⁴ |
| 900 | 3×10¹⁷ | −0.635 | +752 | −523 | −371 | +312 | +377 | 2.04×10¹⁴ |
| 900 | 10¹⁸ | −0.565 | +470 | −654 | −585 | −284 | −226 | 2.22×10¹⁴ |
| 900 | 3×10¹⁸ | −0.484 | −236 | −607 | −559 | −532 | −520 | 4.98×10¹⁴ |
| 900 | 10¹⁹ | −0.390 | −487 | −509 | −464 | −486 | −484 | 1.59×10¹⁵ |
| 900 | 3×10¹⁹ | −0.305 | −433 | −415 | −370 | −396 | −395 | 4.71×10¹⁵ |
| 900 | 10²⁰ | −0.209 | −334 | −309 | −264 | −291 | −291 | 1.53×10¹⁶ |
| 900 | 3×10²⁰ | −0.118 | −239 | −209 | −164 | −193 | −193 | 4.24×10¹⁶ |
| 900 | 10²¹ | −0.002 | −133 | −83 | −41 | −74 | −74 | 1.05×10¹⁷ |

With four different tenths of the k-points left out of the fit, the mean S at 300 K and 10¹⁹ electrons per cm³ is −448.5, −448.4, −448.4 and −448.3.

### Limits

The error bar on a Seebeck coefficient from the bands alone is its largest change when a tenth of the k-points is left out of the fit. That covers the sampling alone, and not the functional or the model. Spin–orbit coupling is left out of F3-1, though heavy elements make up much of a band edge in the run that relaxed the cell, so that side's mass is uncertain. U − J is 2.4 eV on Fe d, as fixed by matching HSE06's moment in this compound. The moments were started parallel, which needn't be the lowest order, and the cell ended with 5.0 μB. That state is kept at every temperature. That parts the two spins' edges by 20 meV for holes and over 1.2 eV for electrons. Once heat disorders the moments both spins would count alike, which can double a band's effective density of states and add up to (k/e) ln 2 to the size of its Seebeck coefficient. Any open shell's filling is the one in which the run settled, and wasn't compared with others. No power factor is given. Moments that heat has disordered would scatter the carriers and change their bands, which this calculation leaves out. The holes are so heavy that they may hop, and the Seebeck coefficient of a band then doesn't apply. The electrons are so heavy that they may hop, and the Seebeck coefficient of a band then doesn't apply. The bands are taken as rigid, and as they are at 0 K. Whether the crystal can be doped so far, or survives these temperatures, isn't decided here.
